# The search for the structures of Fr3Pd5

Fr3Pd5 is treated as an alloy, with no charges. A search relaxed 10946 starts, in cells of up to 64 atoms, and found 941 distinct states, numbered from the lowest. These energies come from the open learned potential PET-MAD (pet-mad-s v1.6.0), an open potential that learned r²SCAN, not from DFT, and are for static structures at zero pressure. They are in meV per atom above the lowest state. A structure is given by its space group, its conventional cell in Å and degrees, and one atom of each site, with its Wyckoff position and fractional coordinates. Wave vectors and meshes refer to the primitive cell that was calculated, which isn't always the one printed. An atom's neighbours are those within 1.2 times the distance of its nearest, with each distance scaled by the two atoms' covalent radii, and any within the sum of those radii.

## The course of the search

Of the states, 20 lie within 5 meV/atom of the lowest, 112 within 10, 310 within 25, 429 within 50 and 518 within 100. After the first search, 3 more lineages each began from starts of their own, and then all were merged. Before the merger the first search ended at +0.5 meV/atom, and the others at 0.0, +1.5 and +0.9. No start reached the lowest state directly: it came from changing or reordering another. Within 50 meV/atom of it, starts reached 429 states, 226 of them only once and 58 twice. By the Chao1 estimate about 431 more in that range were missed.

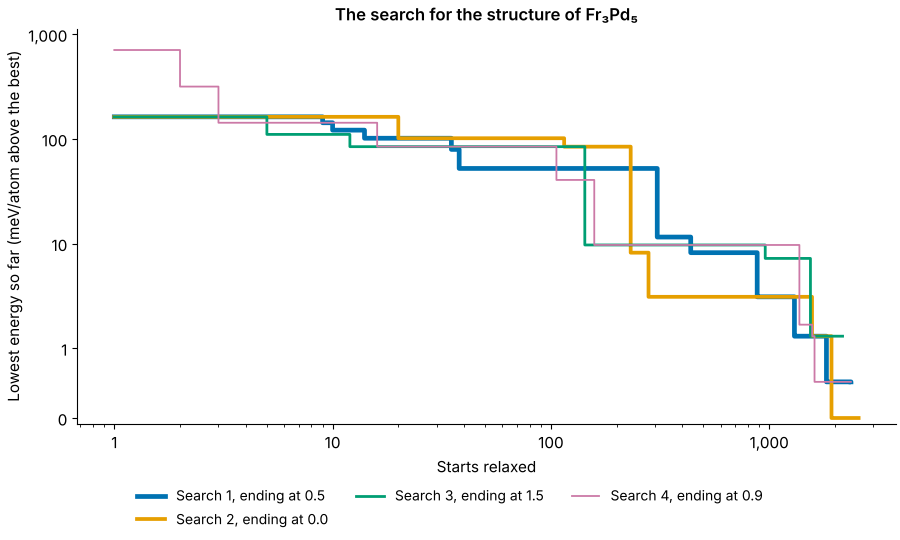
The lowest energy against the number of starts in 4 independent searches, which ended at 0.5, 0.0, 1.5 and 0.9 meV/atom above the lowest state. The curves use each state's final energy, so a curve can fall below the end that its search recorded. They were then merged, and 1,320 more starts, not shown, found nothing lower. The energy axis is linear up to 1 meV/atom and logarithmic above.

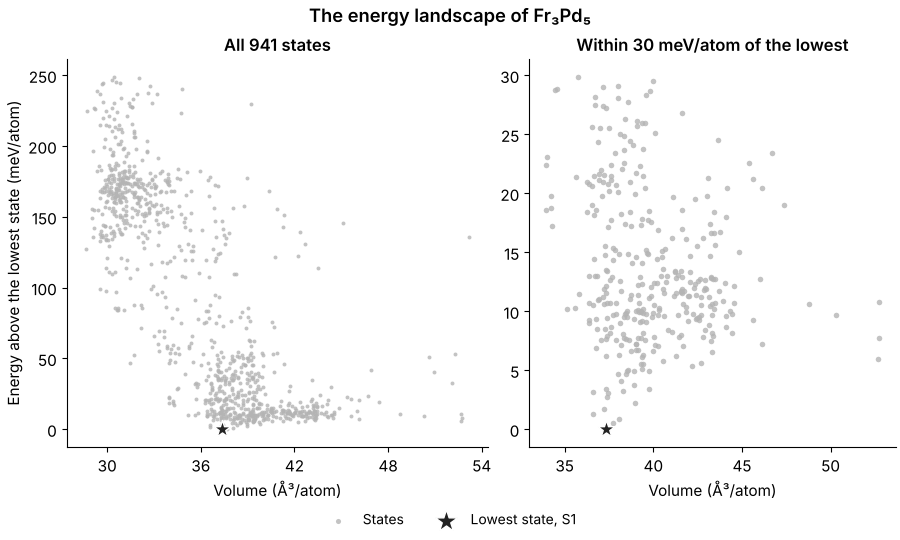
The energy and volume of the 941 states that the search relaxed fully, of which 335 lie within 30 meV/atom of the lowest. The lowest, S1, has space group P1 and 37.34 Å³/atom. Only the lower starts were followed to the end, so high states are under-counted.

## The low-lying structures

S1, with 16 atoms in the cell that was calculated:
P1; a 4.548, b 10.118, c 13.112, α 82.0, β 90.0, γ 90.0
Fr 0.282 0.217 0.055
Fr 0.782 0.206 0.384
Fr 0.783 0.231 0.726
Fr 0.284 0.800 0.789
Fr 0.784 0.787 0.116
Fr 0.283 0.775 0.444
Pd 0.783 0.510 0.934
Pd 0.284 0.500 0.636
Pd 0.283 0.496 0.237
Pd 0.784 0.556 0.730
Pd 0.283 0.544 0.032
Pd 0.783 0.531 0.332
Pd 0.783 0.462 0.139
Pd 0.784 0.510 0.534
Pd 0.284 0.452 0.441
Pd 0.284 0.476 0.839
Fr has 13 to 15 neighbours at 3.25–4.89 Å (uncounted ones from 3.99); Pd has 9 to 12 neighbours at 2.63–4.19 Å.
Volume 37.34 Å³/atom. Energy 0.0 meV/atom.

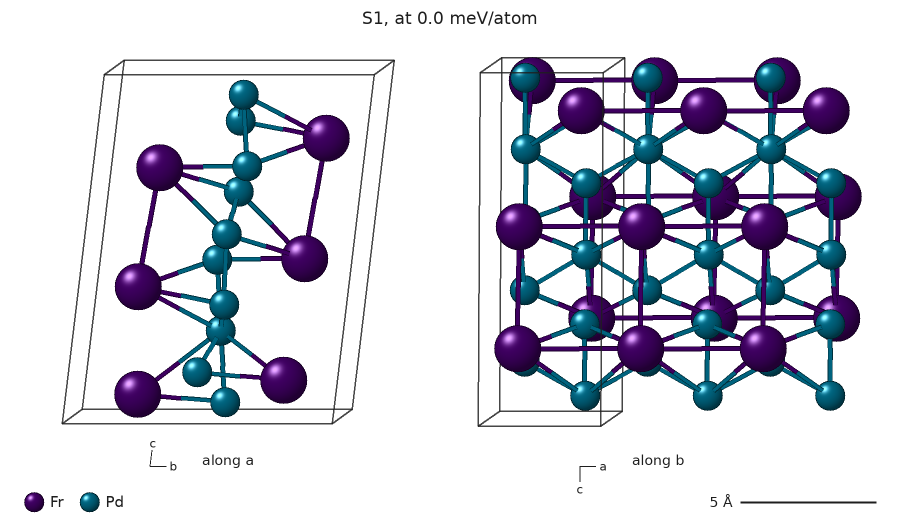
S1, at 0.0 meV/atom, seen along a (left) and along b (right), with its conventional cell outlined.

S2, with 16 atoms in the cell that was calculated:
P1; a 4.552, b 10.526, c 13.113, α 100.4, β 90.0, γ 102.3
Fr 0.386 0.771 0.426
Fr 0.397 0.793 0.777
Fr 0.893 0.785 0.100
Fr 0.109 0.216 0.901
Fr 0.605 0.208 0.227
Fr 0.616 0.229 0.576
Pd 0.764 0.529 0.253
Pd 0.269 0.540 0.956
Pd 0.247 0.495 0.549
Pd 0.730 0.460 0.043
Pd 0.225 0.450 0.342
Pd 0.774 0.550 0.657
Pd 0.751 0.503 0.450
Pd 0.753 0.506 0.850
Pd 0.235 0.471 0.745
Pd 0.247 0.495 0.149
Fr has 12 to 15 neighbours at 3.25–4.92 Å (uncounted ones from 3.99); Pd has 9 to 12 neighbours at 2.63–4.17 Å.
Volume 37.70 Å³/atom. Energy +0.5 meV/atom.

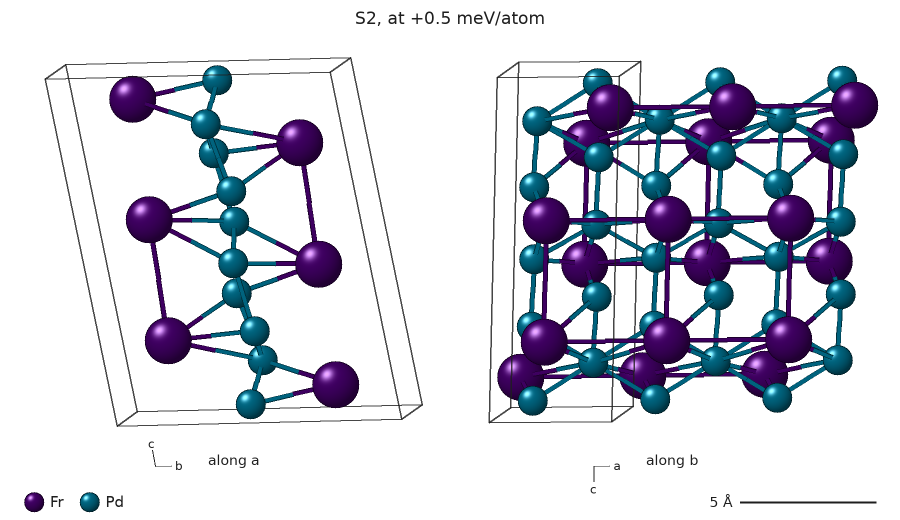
S2, at +0.5 meV/atom, seen along a (left) and along b (right), with its conventional cell outlined.

S3, with 48 atoms in the cell that was calculated:
P1; a 4.551, b 18.837, c 21.912, α 101.5, β 90.1, γ 96.9
Fr 0.915 0.584 0.683
Fr 0.153 0.066 0.649
Fr 0.044 0.840 0.525
Fr 0.637 0.032 0.911
Fr 0.433 0.621 0.419
Fr 0.526 0.806 0.787
Fr 0.582 0.918 0.350
Fr 0.820 0.399 0.315
Fr 0.711 0.173 0.192
Fr 0.304 0.366 0.577
Fr 0.100 0.955 0.086
Fr 0.194 0.139 0.454
Fr 0.248 0.251 0.016
Fr 0.487 0.733 0.981
Fr 0.377 0.506 0.858
Fr 0.971 0.699 0.244
Fr 0.765 0.288 0.753
Fr 0.860 0.473 0.120
Pd 0.006 0.763 0.646
Pd 0.610 0.971 0.733
Pd 0.946 0.644 0.552
Pd 0.678 0.109 0.790
Pd 0.075 0.902 0.703
Pd 0.547 0.846 0.649
Pd 0.208 0.168 0.837
Pd 0.406 0.562 0.551
Pd 0.477 0.704 0.599
Pd 0.138 0.026 0.788
Pd 0.673 0.097 0.313
Pd 0.277 0.304 0.400
Pd 0.613 0.977 0.219
Pd 0.346 0.442 0.457
Pd 0.742 0.235 0.370
Pd 0.214 0.179 0.315
Pd 0.876 0.502 0.503
Pd 0.072 0.895 0.217
Pd 0.143 0.037 0.266
Pd 0.805 0.360 0.455
Pd 0.339 0.430 0.980
Pd 0.943 0.637 0.066
Pd 0.279 0.310 0.886
Pd 0.012 0.776 0.123
Pd 0.409 0.569 0.036
Pd 0.880 0.513 0.982
Pd 0.542 0.835 0.170
Pd 0.738 0.229 0.884
Pd 0.809 0.371 0.933
Pd 0.471 0.693 0.121
Fr has 12 to 15 neighbours at 3.25–4.94 Å (uncounted ones from 4.00); Pd has 9 to 12 neighbours at 2.63–4.18 Å.
Volume 38.06 Å³/atom. Energy +0.9 meV/atom.

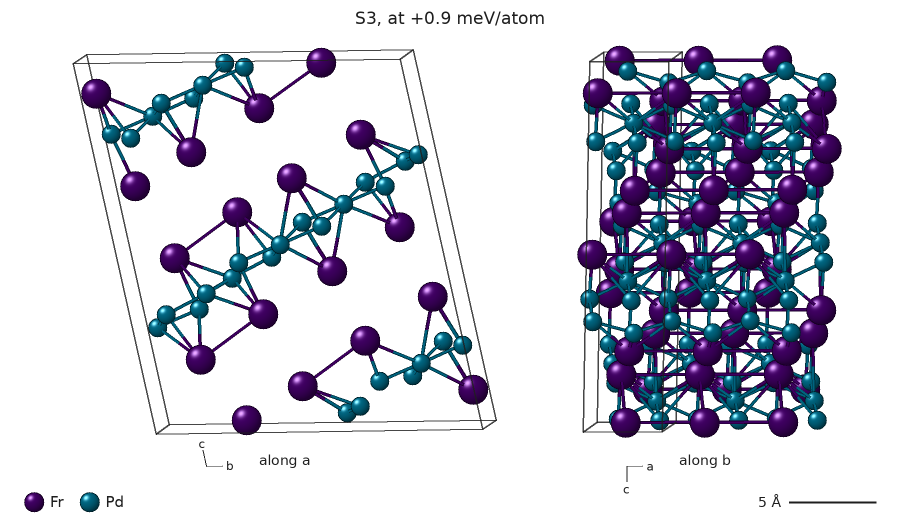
S3, at +0.9 meV/atom, seen along a (left) and along b (right), with its conventional cell outlined.

S4, with 16 atoms in the cell that was calculated:
P1; a 4.553, b 10.134, c 13.084, α 95.6, β 90.0, γ 102.7
Fr 0.913 0.790 0.580
Fr 0.633 0.223 0.087
Fr 0.403 0.776 0.905
Fr 0.618 0.198 0.736
Fr 0.124 0.210 0.412
Fr 0.418 0.802 0.258
Pd 0.781 0.527 0.747
Pd 0.240 0.444 0.840
Pd 0.266 0.497 0.045
Pd 0.747 0.457 0.540
Pd 0.772 0.508 0.345
Pd 0.254 0.472 0.243
Pd 0.767 0.499 0.944
Pd 0.264 0.492 0.644
Pd 0.288 0.541 0.449
Pd 0.794 0.554 0.149
Fr has 13 to 16 neighbours at 3.24–4.92 Å (uncounted ones from 4.18); Pd has 9 to 12 neighbours at 2.63–4.19 Å.
Volume 36.62 Å³/atom. Energy +1.3 meV/atom.

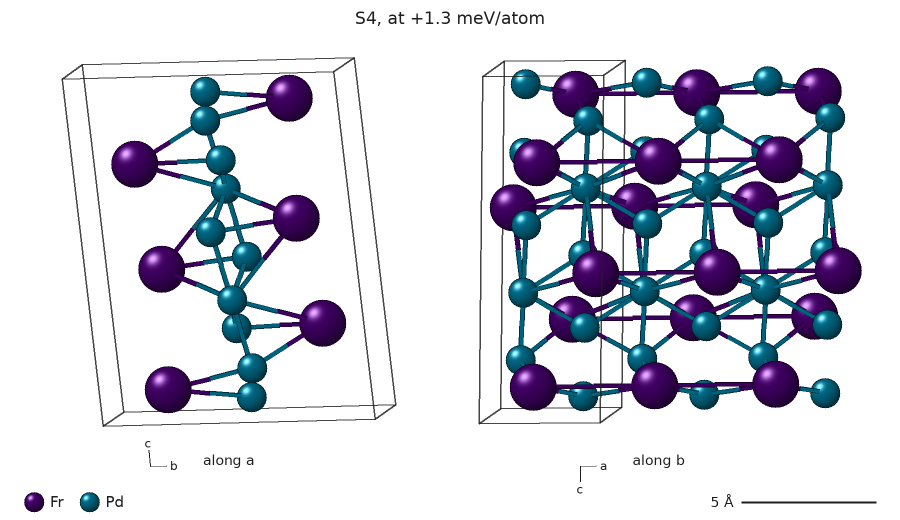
S4, at +1.3 meV/atom, seen along a (left) and along b (right), with its conventional cell outlined.

S5, with 16 atoms in the cell that was calculated:
P1; a 4.549, b 10.044, c 13.108, α 96.2, β 90.0, γ 90.2
Fr 0.278 0.188 0.037
Fr 0.777 0.202 0.365
Fr 0.778 0.175 0.709
Fr 0.278 0.747 0.633
Fr 0.778 0.759 0.960
Fr 0.277 0.772 0.288
Pd 0.777 0.432 0.947
Pd 0.277 0.421 0.645
Pd 0.277 0.447 0.247
Pd 0.778 0.501 0.752
Pd 0.278 0.515 0.051
Pd 0.777 0.527 0.353
Pd 0.777 0.481 0.150
Pd 0.777 0.480 0.550
Pd 0.277 0.471 0.449
Pd 0.277 0.466 0.848
Fr has 13 to 15 neighbours at 3.25–4.89 Å (uncounted ones from 3.99); Pd has 9 to 12 neighbours at 2.63–4.20 Å.
Volume 37.21 Å³/atom. Energy +1.7 meV/atom.

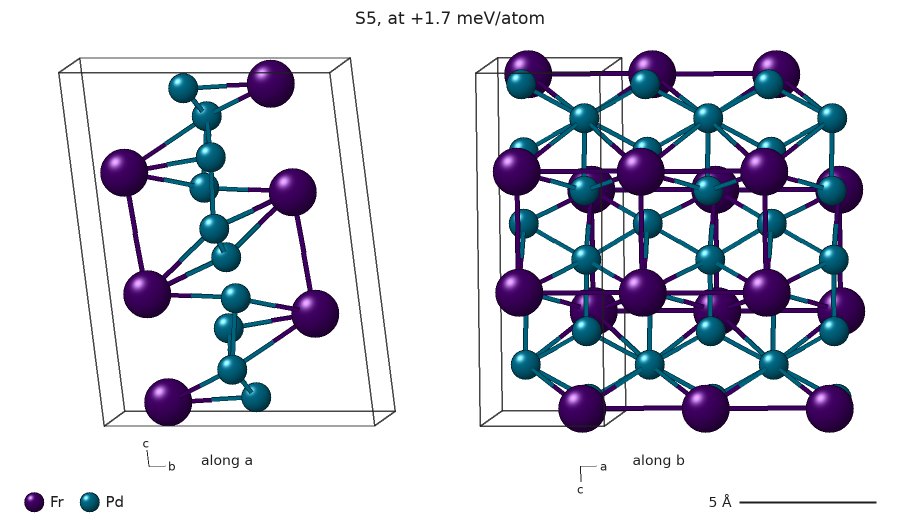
S5, at +1.7 meV/atom, seen along a (left) and along b (right), with its conventional cell outlined.

S6, with 16 atoms in the cell that was calculated:
P1; a 4.552, b 12.053, c 12.625, α 64.2, β 89.8, γ 89.9
Fr 0.205 0.718 0.042
Fr 0.700 0.037 0.709
Fr 0.700 0.397 0.377
Fr 0.201 0.981 0.244
Fr 0.696 0.300 0.913
Fr 0.197 0.620 0.578
Pd 0.698 0.482 0.044
Pd 0.198 0.186 0.350
Pd 0.198 0.772 0.738
Pd 0.699 0.246 0.215
Pd 0.199 0.537 0.910
Pd 0.699 0.831 0.604
Pd 0.698 0.654 0.822
Pd 0.699 0.056 0.424
Pd 0.198 0.960 0.528
Pd 0.199 0.363 0.131
Fr has 12 to 14 neighbours at 3.26–4.98 Å (uncounted ones from 4.00); Pd has 9 to 12 neighbours at 2.63–4.20 Å.
Volume 38.98 Å³/atom. Energy +2.2 meV/atom.

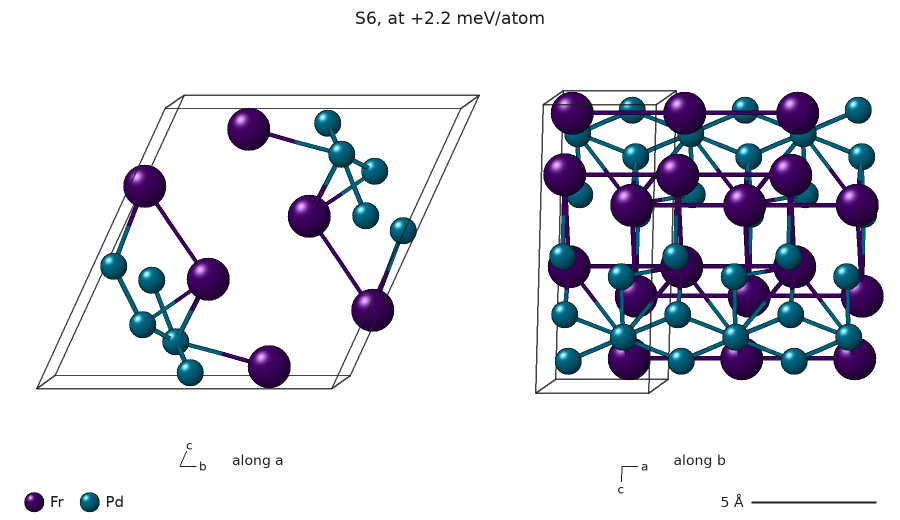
S6, at +2.2 meV/atom, seen along a (left) and along b (right), with its conventional cell outlined.

S7, with 16 atoms in the cell that was calculated:
P1; a 4.545, b 11.544, c 12.942, α 64.5, β 80.0, γ 78.7
Fr 0.612 0.725 0.047
Fr 0.119 0.051 0.709
Fr 0.116 0.395 0.367
Fr 0.900 0.933 0.268
Fr 0.406 0.260 0.929
Fr 0.901 0.590 0.609
Pd 0.240 0.464 0.054
Pd 0.738 0.168 0.354
Pd 0.738 0.767 0.756
Pd 0.278 0.218 0.222
Pd 0.776 0.521 0.924
Pd 0.279 0.816 0.623
Pd 0.255 0.646 0.841
Pd 0.263 0.036 0.435
Pd 0.752 0.950 0.544
Pd 0.760 0.340 0.138
Fr has 13 or 14 neighbours at 3.24–4.94 Å (uncounted ones from 4.03); Pd has 9 to 12 neighbours at 2.63–4.20 Å.
Volume 37.38 Å³/atom. Energy +2.8 meV/atom.

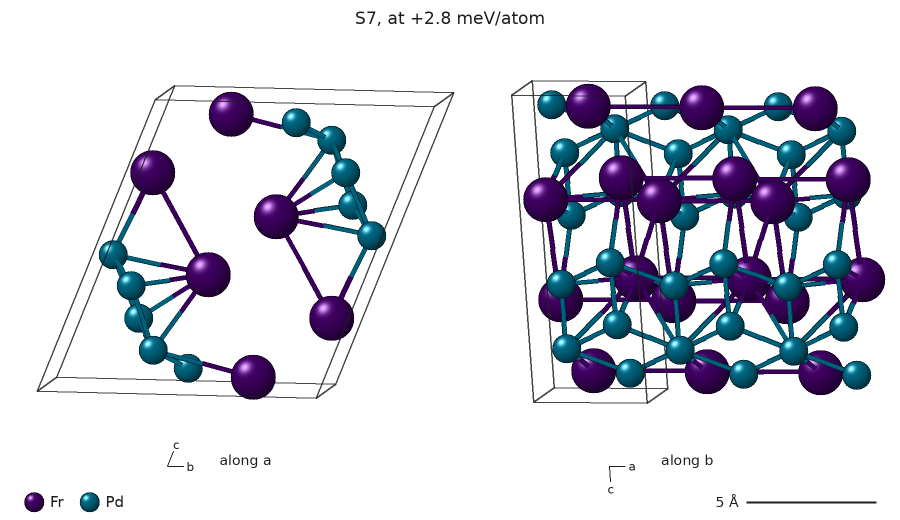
S7, at +2.8 meV/atom, seen along a (left) and along b (right), with its conventional cell outlined.

S8, with 16 atoms in the cell that was calculated:
P1; a 4.556, b 10.059, c 13.107, α 88.8, β 89.9, γ 85.4
Fr 0.200 0.786 0.935
Fr 0.701 0.773 0.609
Fr 0.697 0.796 0.259
Fr 0.300 0.227 0.390
Fr 0.799 0.214 0.064
Fr 0.301 0.205 0.738
Pd 0.743 0.540 0.049
Pd 0.242 0.551 0.349
Pd 0.245 0.528 0.750
Pd 0.755 0.471 0.251
Pd 0.257 0.459 0.952
Pd 0.759 0.449 0.652
Pd 0.751 0.494 0.850
Pd 0.751 0.496 0.451
Pd 0.250 0.503 0.551
Pd 0.249 0.507 0.151
Fr has 12 to 15 neighbours at 3.25–4.94 Å (uncounted ones from 3.99); Pd has 9 to 12 neighbours at 2.63–4.18 Å.
Volume 37.41 Å³/atom. Energy +3.1 meV/atom.

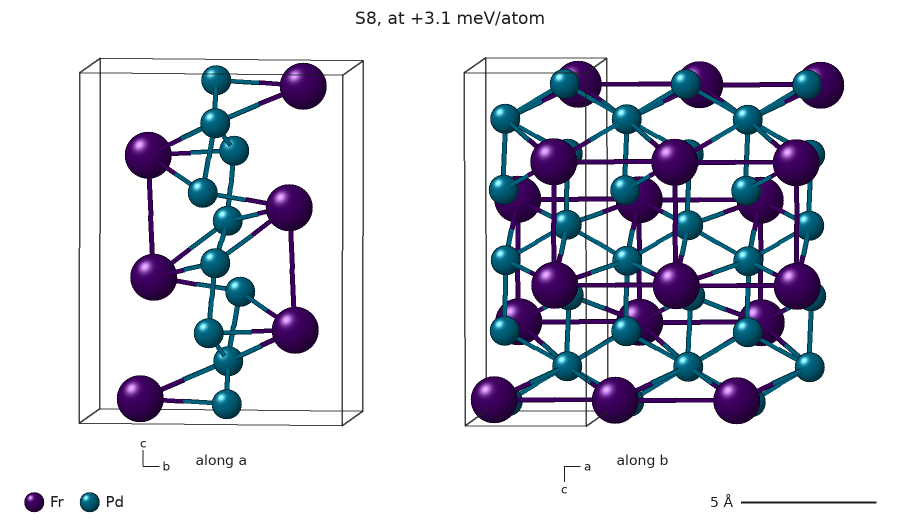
S8, at +3.1 meV/atom, seen along a (left) and along b (right), with its conventional cell outlined.

S9, with 16 atoms in the cell that was calculated:
P1; a 4.552, b 10.131, c 13.085, α 95.2, β 90.0, γ 102.8
Fr 0.972 0.807 0.082
Fr 0.463 0.795 0.408
Fr 0.477 0.820 0.759
Fr 0.689 0.243 0.592
Fr 0.179 0.227 0.917
Fr 0.674 0.216 0.241
Pd 0.347 0.559 0.954
Pd 0.854 0.573 0.654
Pd 0.840 0.546 0.251
Pd 0.313 0.491 0.748
Pd 0.805 0.475 0.045
Pd 0.300 0.464 0.346
Pd 0.322 0.509 0.149
Pd 0.327 0.519 0.550
Pd 0.828 0.521 0.449
Pd 0.830 0.525 0.850
Fr has 13 to 16 neighbours at 3.24–4.92 Å (uncounted ones from 4.17); Pd has 9 to 12 neighbours at 2.63–4.19 Å.
Volume 36.61 Å³/atom. Energy +3.1 meV/atom.

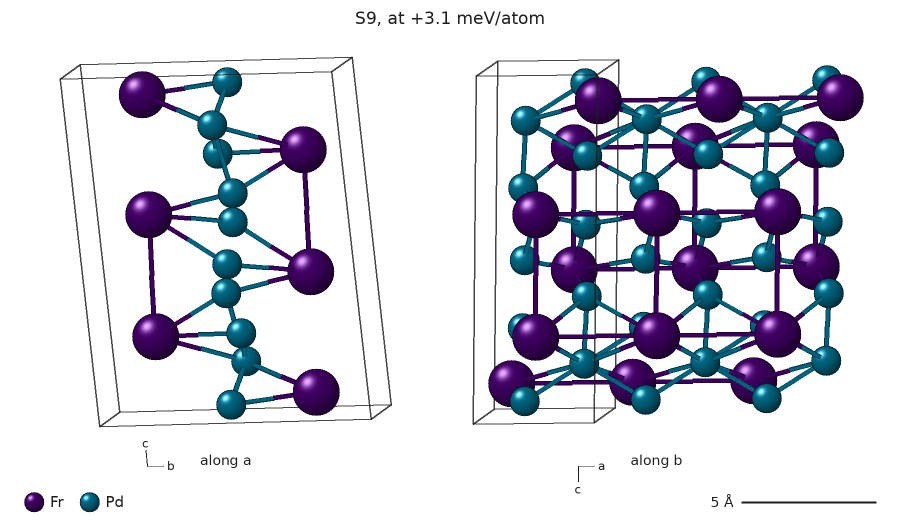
S9, at +3.1 meV/atom, seen along a (left) and along b (right), with its conventional cell outlined.

S10, with 16 atoms in the cell that was calculated:
P1; a 5.190, b 10.484, c 11.566, α 84.8, β 82.4, γ 80.1
Fr 0.008 0.223 0.557
Fr 0.599 0.212 0.226
Fr 0.320 0.214 0.893
Fr 0.568 0.770 0.793
Fr 0.289 0.773 0.463
Fr 0.880 0.762 0.129
Pd 0.285 0.521 0.945
Pd 0.495 0.521 0.142
Pd 0.602 0.463 0.745
Pd 0.085 0.518 0.742
Pd 0.865 0.538 0.542
Pd 0.187 0.507 0.343
Pd 0.022 0.447 0.147
Pd 0.392 0.464 0.547
Pd 0.803 0.466 0.947
Pd 0.698 0.481 0.346
Fr has 12 or 13 neighbours at 3.25–5.19 Å (uncounted ones from 4.00); Pd has 9 to 11 neighbours at 2.59–4.14 Å.
Volume 38.31 Å³/atom. Energy +3.3 meV/atom.

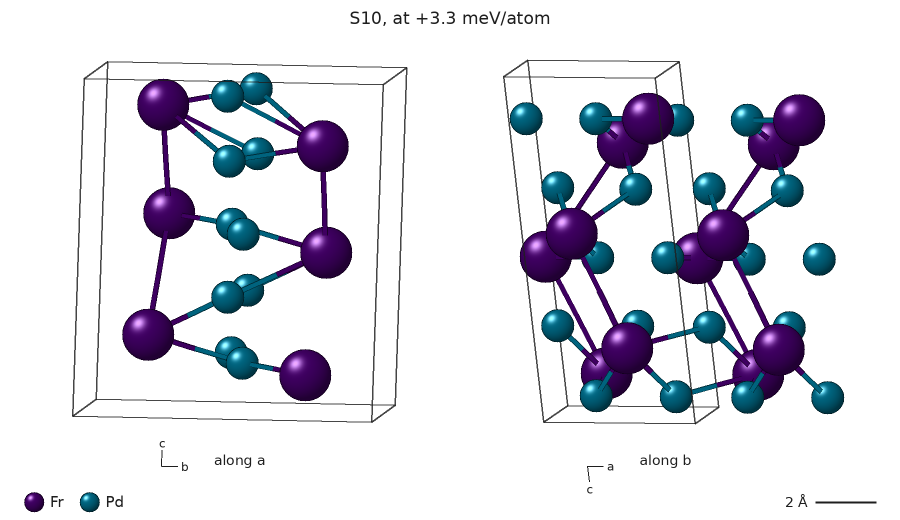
S10, at +3.3 meV/atom, seen along a (left) and along b (right), with its conventional cell outlined.

S11, with 16 atoms in the cell that was calculated:
P1; a 4.547, b 10.173, c 13.112, α 80.1, β 90.0, γ 89.8
Fr 0.697 0.205 0.976
Fr 0.197 0.218 0.647
Fr 0.196 0.193 0.305
Fr 0.696 0.762 0.351
Fr 0.197 0.774 0.023
Fr 0.696 0.787 0.695
Pd 0.197 0.448 0.053
Pd 0.696 0.438 0.355
Pd 0.696 0.462 0.753
Pd 0.196 0.518 0.245
Pd 0.696 0.530 0.944
Pd 0.196 0.542 0.642
Pd 0.196 0.497 0.847
Pd 0.196 0.494 0.448
Pd 0.696 0.485 0.550
Pd 0.696 0.483 0.150
Fr has 13 to 15 neighbours at 3.26–4.89 Å (uncounted ones from 4.00); Pd has 9 to 12 neighbours at 2.63–4.19 Å.
Volume 37.35 Å³/atom. Energy +3.4 meV/atom.

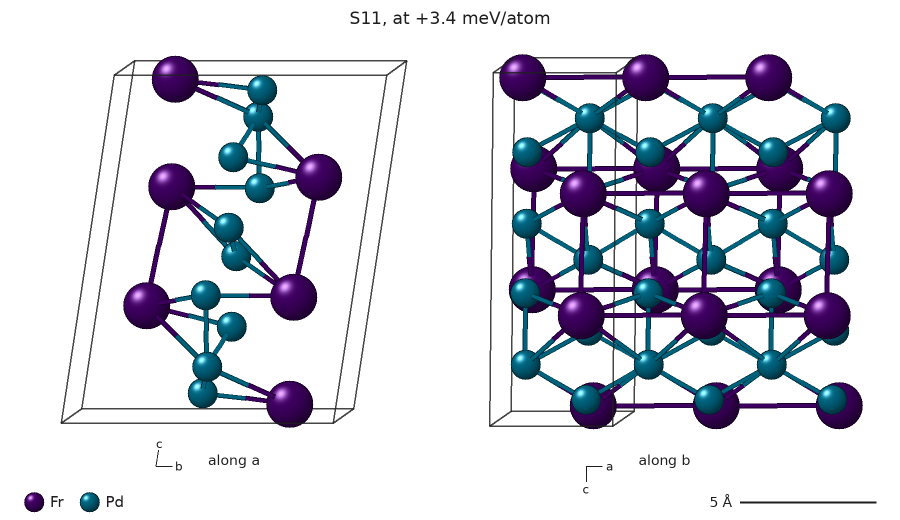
S11, at +3.4 meV/atom, seen along a (left) and along b (right), with its conventional cell outlined.

S12, with 16 atoms in the cell that was calculated:
P1; a 4.551, b 10.947, c 13.130, α 97.2, β 90.0, γ 101.3
Fr 0.110 0.228 0.128
Fr 0.609 0.228 0.456
Fr 0.371 0.766 0.389
Fr 0.871 0.767 0.060
Fr 0.360 0.753 0.728
Fr 0.605 0.219 0.798
Pd 0.720 0.459 0.037
Pd 0.221 0.461 0.336
Pd 0.215 0.450 0.737
Pd 0.738 0.498 0.240
Pd 0.236 0.493 0.940
Pd 0.738 0.498 0.641
Pd 0.751 0.525 0.844
Pd 0.753 0.530 0.443
Pd 0.229 0.480 0.539
Pd 0.255 0.534 0.144
Fr has 12 to 14 neighbours at 3.26–4.97 Å (uncounted ones from 4.00); Pd has 9 to 12 neighbours at 2.64–4.31 Å.
Volume 39.77 Å³/atom. Energy +3.4 meV/atom.

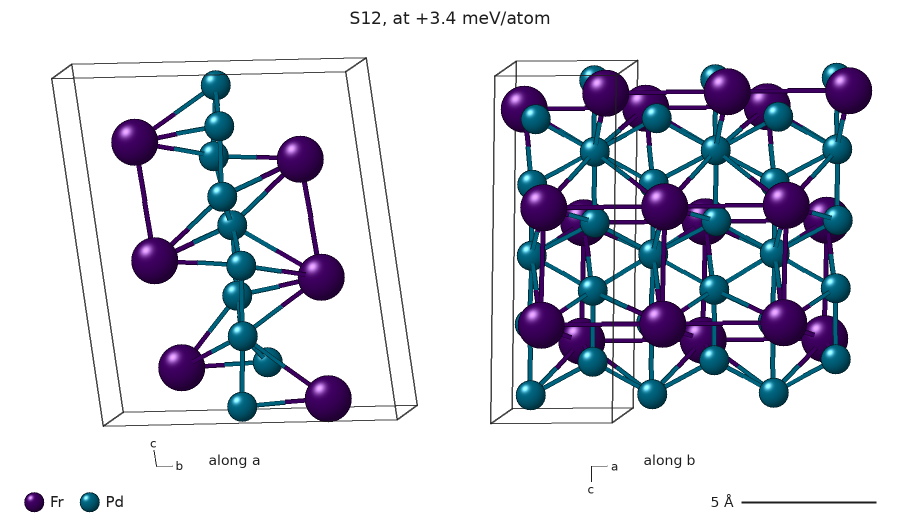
S12, at +3.4 meV/atom, seen along a (left) and along b (right), with its conventional cell outlined.

S13, with 16 atoms in the cell that was calculated:
P1; a 4.550, b 11.992, c 12.842, α 63.7, β 83.9, γ 83.5
Fr 0.336 0.291 0.944
Fr 0.827 0.963 0.281
Fr 0.828 0.620 0.620
Fr 0.159 0.049 0.735
Fr 0.650 0.721 0.071
Fr 0.159 0.392 0.395
Pd 0.753 0.536 0.942
Pd 0.254 0.833 0.643
Pd 0.253 0.235 0.242
Pd 0.731 0.777 0.776
Pd 0.231 0.475 0.074
Pd 0.730 0.179 0.374
Pd 0.742 0.355 0.158
Pd 0.739 0.962 0.564
Pd 0.245 0.050 0.455
Pd 0.241 0.657 0.860
Fr has 12 or 13 neighbours at 3.25–4.94 Å (uncounted ones from 4.00); Pd has 9 to 12 neighbours at 2.63–4.22 Å.
Volume 38.94 Å³/atom. Energy +3.7 meV/atom.

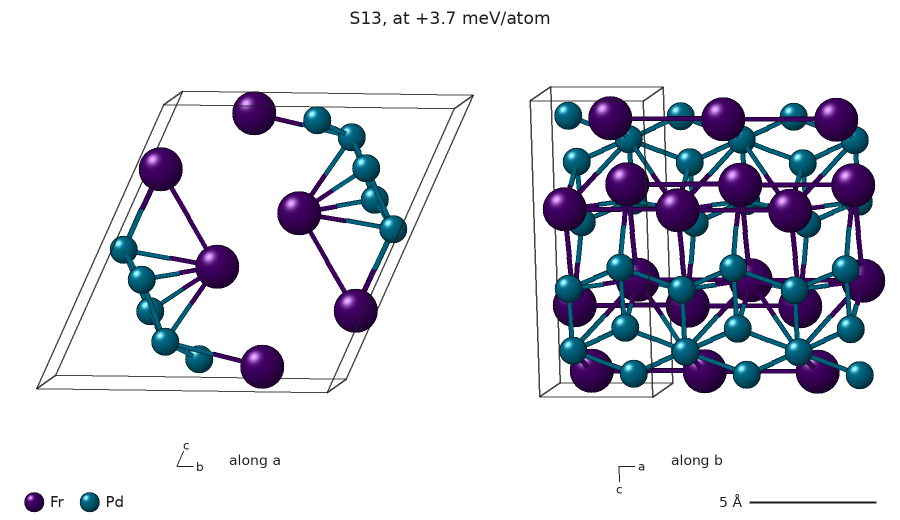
S13, at +3.7 meV/atom, seen along a (left) and along b (right), with its conventional cell outlined.

S14, with 32 atoms in the cell that was calculated:
P1; a 4.550, b 14.762, c 19.000, α 101.3, β 96.8, γ 98.8
Fr 0.065 0.521 0.610
Fr 0.575 0.866 0.281
Fr 0.083 0.709 0.445
Fr 0.332 0.569 0.103
Fr 0.844 0.922 0.767
Fr 0.347 0.755 0.938
Fr 0.061 0.010 0.112
Fr 0.568 0.356 0.780
Fr 0.554 0.167 0.945
Fr 0.858 0.110 0.603
Fr 0.839 0.411 0.267
Fr 0.352 0.268 0.435
Pd 0.686 0.713 0.658
Pd 0.198 0.480 0.917
Pd 0.225 0.711 0.740
Pd 0.711 0.842 0.577
Pd 0.215 0.798 0.631
Pd 0.733 0.071 0.394
Pd 0.706 0.138 0.274
Pd 0.699 0.929 0.468
Pd 0.187 0.566 0.808
Pd 0.177 0.354 0.001
Pd 0.680 0.206 0.153
Pd 0.217 0.001 0.433
Pd 0.220 0.206 0.234
Pd 0.713 0.348 0.080
Pd 0.195 0.275 0.115
Pd 0.726 0.564 0.889
Pd 0.705 0.638 0.773
Pd 0.703 0.436 0.972
Pd 0.192 0.070 0.314
Pd 0.236 0.923 0.547
Fr has 12 to 15 neighbours at 3.24–5.00 Å (uncounted ones from 3.99); Pd has 9 to 12 neighbours at 2.63–4.34 Å.
Volume 38.19 Å³/atom. Energy +4.1 meV/atom.

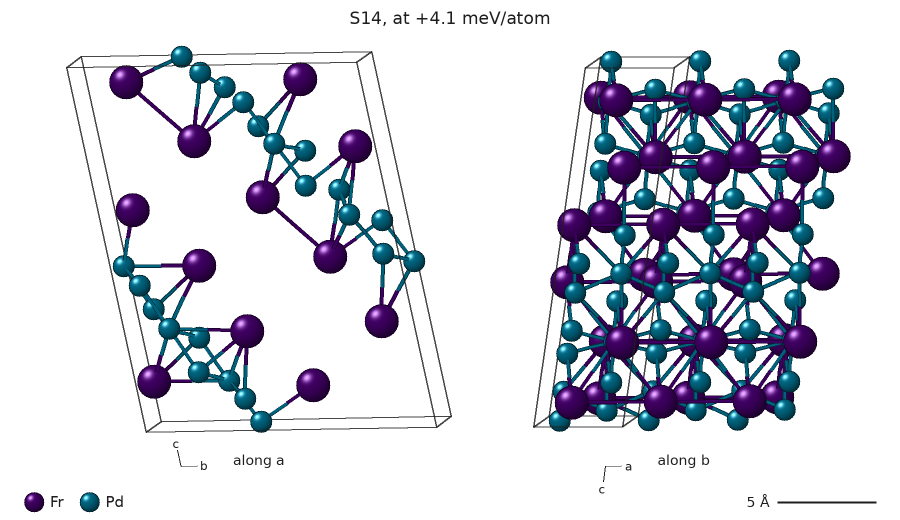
S14, at +4.1 meV/atom, seen along a (left) and along b (right), with its conventional cell outlined.

S15, with 16 atoms in the cell that was calculated:
P1; a 5.205, b 10.434, c 11.560, α 85.4, β 82.1, γ 82.8
Fr 0.039 0.432 0.284
Fr 0.699 0.448 0.955
Fr 0.364 0.424 0.622
Fr 0.409 0.983 0.283
Fr 0.761 0.978 0.616
Fr 0.084 0.998 0.951
Pd 0.935 0.682 0.740
Pd 0.537 0.671 0.337
Pd 0.426 0.725 0.735
Pd 0.021 0.736 0.336
Pd 0.744 0.671 0.537
Pd 0.231 0.728 0.533
Pd 0.620 0.761 0.932
Pd 0.336 0.697 0.135
Pd 0.825 0.739 0.134
Pd 0.135 0.686 0.937
Fr has 9 to 12 neighbours at 3.24–4.88 Å (uncounted ones from 4.01); Pd has 9 or 10 neighbours at 2.63–4.05 Å (uncounted ones from 4.08).
Volume 38.48 Å³/atom. Energy +4.7 meV/atom.

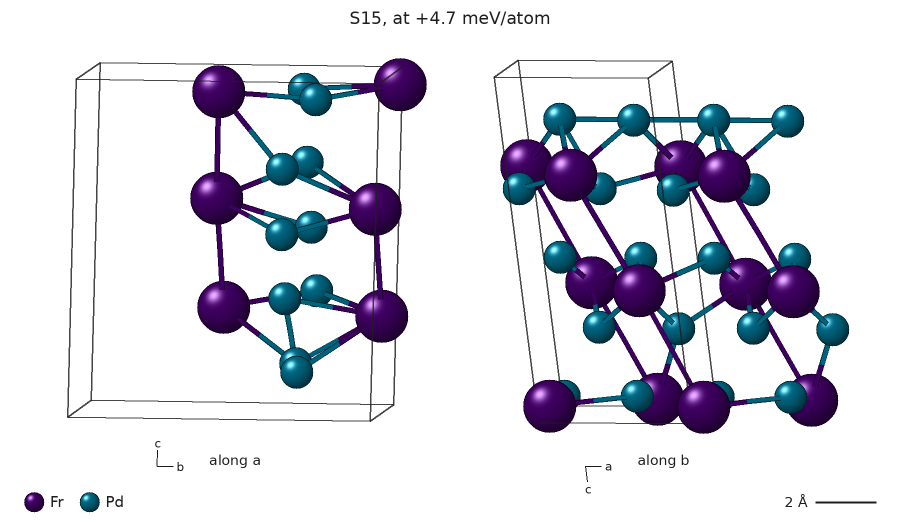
S15, at +4.7 meV/atom, seen along a (left) and along b (right), with its conventional cell outlined.

S16, with 16 atoms in the cell that was calculated:
P1; a 4.555, b 10.705, c 13.117, α 103.0, β 90.0, γ 102.3
Fr 0.229 0.457 0.946
Fr 0.722 0.443 0.272
Fr 0.734 0.464 0.623
Fr 0.446 0.892 0.727
Fr 0.943 0.885 0.052
Fr 0.951 0.906 0.401
Pd 0.102 0.204 0.091
Pd 0.607 0.213 0.794
Pd 0.585 0.172 0.385
Pd 0.068 0.135 0.878
Pd 0.562 0.125 0.177
Pd 0.112 0.224 0.496
Pd 0.089 0.180 0.287
Pd 0.089 0.178 0.686
Pd 0.573 0.145 0.581
Pd 0.584 0.169 0.985
Fr has 12 or 15 neighbours at 3.26–4.93 Å (uncounted ones from 4.00); Pd has 9 to 12 neighbours at 2.63–4.17 Å.
Volume 38.01 Å³/atom. Energy +4.7 meV/atom.

S17, with 16 atoms in the cell that was calculated:
P1; a 4.550, b 12.014, c 12.637, α 64.3, β 89.8, γ 89.7
Fr 0.250 0.295 0.945
Fr 0.750 0.975 0.278
Fr 0.749 0.615 0.612
Fr 0.245 0.035 0.741
Fr 0.748 0.715 0.073
Fr 0.250 0.392 0.408
Pd 0.749 0.532 0.942
Pd 0.249 0.828 0.637
Pd 0.249 0.241 0.247
Pd 0.748 0.768 0.771
Pd 0.248 0.478 0.076
Pd 0.748 0.182 0.381
Pd 0.748 0.359 0.163
Pd 0.749 0.958 0.561
Pd 0.249 0.053 0.457
Pd 0.248 0.650 0.855
Fr has 12 to 14 neighbours at 3.27–4.99 Å (uncounted ones from 3.99); Pd has 9 to 12 neighbours at 2.63–4.21 Å.
Volume 38.92 Å³/atom. Energy +4.9 meV/atom.

S18, with 16 atoms in the cell that was calculated:
P1; a 5.199, b 11.141, c 11.546, α 107.6, β 97.6, γ 99.6
Fr 0.637 0.751 0.267
Fr 0.074 0.770 0.941
Fr 0.337 0.764 0.602
Fr 0.933 0.206 0.028
Fr 0.654 0.207 0.364
Fr 0.361 0.223 0.704
Pd 0.659 0.516 0.593
Pd 0.070 0.513 0.193
Pd 0.134 0.459 0.577
Pd 0.539 0.439 0.168
Pd 0.859 0.512 0.390
Pd 0.334 0.456 0.374
Pd 0.925 0.464 0.776
Pd 0.242 0.475 0.978
Pd 0.753 0.505 0.991
Pd 0.455 0.537 0.799
Fr has 12 or 13 neighbours at 3.24–5.20 Å (uncounted ones from 4.00); Pd has 9 or 10 neighbours at 2.60–4.09 Å (uncounted ones from 4.15).
Volume 38.54 Å³/atom. Energy +4.9 meV/atom.

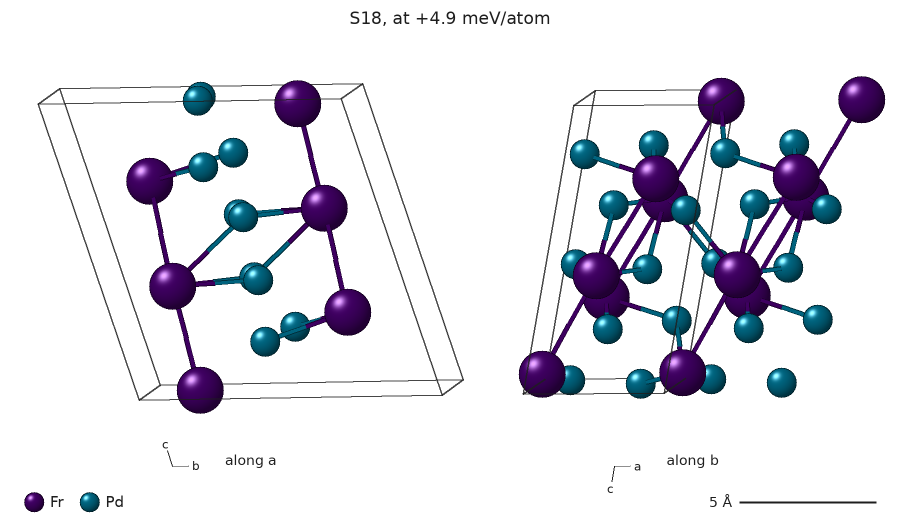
S18, at +4.9 meV/atom, seen along a (left) and along b (right), with its conventional cell outlined.

S19, with 16 atoms in the cell that was calculated:
P1; a 4.551, b 10.912, c 13.133, α 96.8, β 90.0, γ 100.8
Fr 0.131 0.222 0.099
Fr 0.632 0.225 0.428
Fr 0.379 0.763 0.361
Fr 0.876 0.762 0.030
Fr 0.371 0.750 0.698
Fr 0.628 0.215 0.771
Pd 0.738 0.455 0.008
Pd 0.239 0.458 0.308
Pd 0.234 0.447 0.708
Pd 0.755 0.494 0.212
Pd 0.253 0.488 0.911
Pd 0.757 0.497 0.612
Pd 0.768 0.522 0.815
Pd 0.771 0.528 0.414
Pd 0.249 0.479 0.510
Pd 0.272 0.530 0.115
Fr has 12 to 14 neighbours at 3.25–4.96 Å (uncounted ones from 3.99); Pd has 9 to 12 neighbours at 2.64–4.28 Å.
Volume 39.74 Å³/atom. Energy +5.0 meV/atom.

S20, with 16 atoms in the cell that was calculated:
P1; a 4.553, b 10.572, c 13.129, α 90.4, β 90.0, γ 102.3
Fr 0.370 0.219 0.937
Fr 0.883 0.231 0.609
Fr 0.869 0.214 0.265
Fr 0.650 0.767 0.391
Fr 0.156 0.777 0.062
Fr 0.658 0.783 0.734
Pd 0.997 0.460 0.049
Pd 0.494 0.454 0.349
Pd 0.501 0.468 0.750
Pd 0.032 0.530 0.249
Pd 0.535 0.537 0.950
Pd 0.039 0.543 0.651
Pd 0.018 0.502 0.850
Pd 0.021 0.508 0.450
Pd 0.514 0.493 0.550
Pd 0.514 0.495 0.150
Fr has 11 to 14 neighbours at 3.26–4.92 Å (uncounted ones from 3.99); Pd has 9 to 12 neighbours at 2.63–4.22 Å.
Volume 38.59 Å³/atom. Energy +5.0 meV/atom.

S21, with 16 atoms in the cell that was calculated:
P1; a 5.212, b 11.256, c 11.581, α 69.5, β 81.7, γ 88.9
Fr 0.132 0.224 0.608
Fr 0.008 0.767 0.789
Fr 0.694 0.764 0.449
Fr 0.449 0.224 0.944
Fr 0.327 0.768 0.131
Fr 0.770 0.231 0.275
Pd 0.988 0.509 0.370
Pd 0.393 0.524 0.764
Pd 0.795 0.539 0.160
Pd 0.888 0.470 0.783
Pd 0.679 0.458 0.589
Pd 0.585 0.520 0.968
Pd 0.081 0.470 0.985
Pd 0.186 0.527 0.564
Pd 0.287 0.462 0.186
Pd 0.488 0.484 0.379
Fr has 9 to 11 neighbours at 3.25–4.93 Å (uncounted ones from 3.99); Pd has 9 or 10 neighbours at 2.61–4.05 Å (uncounted ones from 4.05).
Volume 39.34 Å³/atom. Energy +5.1 meV/atom.

S22, with 16 atoms in the cell that was calculated:
P1; a 5.199, b 11.586, c 12.505, α 112.4, β 97.7, γ 98.0
Fr 0.986 0.093 0.261
Fr 0.415 0.623 0.770
Fr 0.723 0.284 0.765
Fr 0.329 0.765 0.255
Fr 0.082 0.955 0.755
Fr 0.656 0.430 0.262
Pd 0.550 0.232 0.485
Pd 0.155 0.636 0.495
Pd 0.750 0.034 0.493
Pd 0.937 0.823 0.469
Pd 0.346 0.432 0.489
Pd 0.870 0.455 0.541
Pd 0.472 0.855 0.540
Pd 0.263 0.047 0.524
Pd 0.079 0.258 0.547
Pd 0.675 0.656 0.538
Fr has 10 to 12 neighbours at 3.23–5.20 Å (uncounted ones from 3.99); Pd has 9 or 10 neighbours at 2.62–4.06 Å (uncounted ones from 4.05).
Volume 42.20 Å³/atom. Energy +5.3 meV/atom.

S23, with 32 atoms in the cell that was calculated:
P1; a 10.418, b 10.997, c 12.009, α 73.4, β 72.6, γ 85.9
Fr 0.825 0.266 0.713
Fr 0.862 0.728 0.567
Fr 0.987 0.715 0.932
Fr 0.155 0.264 0.385
Fr 0.196 0.720 0.233
Fr 0.486 0.265 0.048
Fr 0.280 0.259 0.750
Fr 0.319 0.720 0.602
Fr 0.526 0.726 0.909
Fr 0.613 0.265 0.411
Fr 0.652 0.725 0.264
Fr 0.949 0.256 0.075
Pd 0.106 0.960 0.009
Pd 0.007 0.980 0.604
Pd 0.906 0.951 0.213
Pd 0.757 0.023 0.592
Pd 0.058 0.015 0.794
Pd 0.204 0.961 0.406
Pd 0.955 0.025 0.389
Pd 0.803 0.960 0.808
Pd 0.157 0.025 0.191
Pd 0.355 0.008 0.995
Pd 0.606 0.976 0.003
Pd 0.507 0.967 0.608
Pd 0.406 0.964 0.207
Pd 0.258 0.021 0.594
Pd 0.555 0.034 0.788
Pd 0.705 0.968 0.406
Pd 0.455 0.009 0.394
Pd 0.305 0.949 0.812
Pd 0.660 0.029 0.191
Pd 0.856 0.004 0.997
Fr has 10 to 12 neighbours at 3.21–4.98 Å (uncounted ones from 3.99); Pd has 8 to 10 neighbours at 2.62–4.06 Å (uncounted ones from 3.99).
Volume 39.32 Å³/atom. Energy +5.5 meV/atom.

S24, with 16 atoms in the cell that was calculated:
P1; a 4.550, b 12.004, c 12.928, α 63.5, β 87.0, γ 86.8
Fr 0.790 0.285 0.941
Fr 0.286 0.960 0.276
Fr 0.306 0.612 0.612
Fr 0.713 0.040 0.724
Fr 0.210 0.714 0.060
Fr 0.695 0.390 0.386
Pd 0.255 0.529 0.934
Pd 0.757 0.825 0.633
Pd 0.754 0.232 0.236
Pd 0.246 0.768 0.765
Pd 0.745 0.471 0.066
Pd 0.243 0.174 0.368
Pd 0.249 0.351 0.151
Pd 0.249 0.954 0.554
Pd 0.752 0.045 0.446
Pd 0.751 0.650 0.850
Fr has 12 to 14 neighbours at 3.26–4.97 Å (uncounted ones from 3.99); Pd has 9 to 12 neighbours at 2.63–4.23 Å.
Volume 39.41 Å³/atom. Energy +5.6 meV/atom.

S25, with 16 atoms in the cell that was calculated:
P1; a 5.190, b 11.559, c 12.589, α 109.6, β 100.9, γ 97.6
Fr 0.429 0.563 0.249
Fr 0.987 0.884 0.229
Fr 0.716 0.222 0.234
Fr 0.162 0.824 0.745
Fr 0.439 0.487 0.740
Fr 0.726 0.149 0.725
Pd 0.414 0.244 0.459
Pd 0.006 0.647 0.467
Pd 0.944 0.263 0.511
Pd 0.542 0.674 0.533
Pd 0.215 0.449 0.464
Pd 0.744 0.467 0.516
Pd 0.153 0.064 0.507
Pd 0.836 0.863 0.501
Pd 0.323 0.848 0.473
Pd 0.618 0.038 0.443
Fr has 11 or 12 neighbours at 3.25–5.19 Å (uncounted ones from 4.00); Pd has 9 or 10 neighbours at 2.59–4.07 Å (uncounted ones from 4.17).
Volume 42.67 Å³/atom. Energy +5.6 meV/atom.

S26, with 16 atoms in the cell that was calculated:
P1; a 4.556, b 11.147, c 13.125, α 76.6, β 90.0, γ 89.8
Fr 0.749 0.254 0.066
Fr 0.749 0.272 0.719
Fr 0.250 0.266 0.391
Fr 0.747 0.733 0.610
Fr 0.251 0.727 0.285
Fr 0.246 0.746 0.935
Pd 0.250 0.028 0.244
Pd 0.750 0.037 0.542
Pd 0.751 0.994 0.950
Pd 0.251 0.964 0.457
Pd 0.751 0.957 0.159
Pd 0.251 0.043 0.840
Pd 0.251 0.006 0.048
Pd 0.250 0.004 0.649
Pd 0.751 0.972 0.754
Pd 0.750 0.996 0.350
Fr has 11 or 14 neighbours at 3.25–5.00 Å (uncounted ones from 4.00); Pd has 9 to 12 neighbours at 2.63–4.18 Å.
Volume 40.53 Å³/atom. Energy +5.8 meV/atom.

S27, with 16 atoms in the cell that was calculated:
P1; a 5.199, b 11.588, c 14.475, α 102.1, β 92.1, γ 98.0
Fr 0.038 0.587 0.323
Fr 0.325 0.002 0.730
Fr 0.632 0.666 0.727
Fr 0.394 0.264 0.318
Fr 0.996 0.337 0.721
Fr 0.720 0.925 0.324
Pd 0.554 0.676 0.501
Pd 0.154 0.079 0.511
Pd 0.753 0.478 0.511
Pd 0.945 0.272 0.491
Pd 0.347 0.876 0.505
Pd 0.854 0.887 0.548
Pd 0.458 0.288 0.547
Pd 0.255 0.484 0.534
Pd 0.063 0.690 0.551
Pd 0.660 0.089 0.545
Fr has 10 to 13 neighbours at 3.24–5.20 Å (uncounted ones from 4.01); Pd has 9 or 10 neighbours at 2.61–4.10 Å (uncounted ones from 4.01).
Volume 52.65 Å³/atom. Energy +5.9 meV/atom.

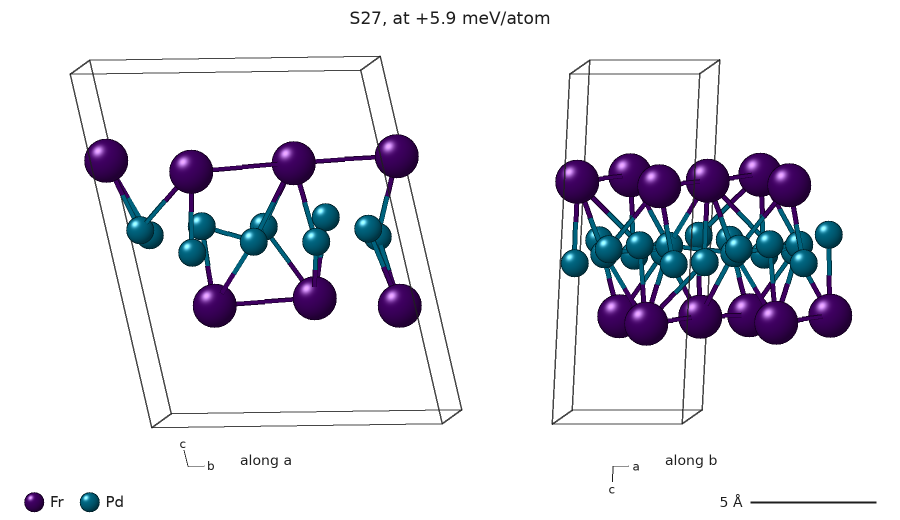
S27, at +5.9 meV/atom, seen along a (left) and along b (right), with its conventional cell outlined.

S28, with 32 atoms in the cell that was calculated:
P1; a 10.428, b 11.164, c 11.996, α 71.4, β 72.6, γ 88.6
Fr 0.676 0.257 0.721
Fr 0.915 0.726 0.882
Fr 0.038 0.726 0.231
Fr 0.008 0.263 0.387
Fr 0.246 0.723 0.542
Fr 0.346 0.255 0.053
Fr 0.213 0.261 0.705
Fr 0.380 0.714 0.900
Fr 0.576 0.721 0.204
Fr 0.547 0.261 0.363
Fr 0.711 0.717 0.569
Fr 0.871 0.266 0.024
Pd 0.119 0.970 0.355
Pd 0.022 0.979 0.954
Pd 0.921 0.959 0.561
Pd 0.774 0.011 0.943
Pd 0.078 0.032 0.136
Pd 0.216 0.957 0.759
Pd 0.973 0.031 0.736
Pd 0.820 0.961 0.159
Pd 0.175 0.022 0.540
Pd 0.373 0.014 0.340
Pd 0.619 0.962 0.357
Pd 0.521 0.966 0.959
Pd 0.420 0.969 0.558
Pd 0.273 0.998 0.948
Pd 0.575 0.027 0.138
Pd 0.719 0.954 0.761
Pd 0.473 0.013 0.742
Pd 0.319 0.945 0.165
Pd 0.676 0.015 0.544
Pd 0.873 0.012 0.342
Fr has 10 or 12 neighbours at 3.23–5.06 Å (uncounted ones from 4.00); Pd has 8 to 10 neighbours at 2.62–4.09 Å (uncounted ones from 4.05).
Volume 39.36 Å³/atom. Energy +6.2 meV/atom.

S29, with 16 atoms in the cell that was calculated:
P1; a 5.197, b 11.125, c 11.579, α 84.5, β 82.1, γ 89.4
Fr 0.905 0.271 0.193
Fr 0.707 0.790 0.455
Fr 0.406 0.786 0.116
Fr 0.548 0.261 0.866
Fr 0.039 0.773 0.792
Fr 0.233 0.271 0.526
Pd 0.446 0.501 0.214
Pd 0.849 0.508 0.613
Pd 0.250 0.509 0.012
Pd 0.052 0.480 0.815
Pd 0.654 0.504 0.412
Pd 0.154 0.558 0.407
Pd 0.550 0.552 0.808
Pd 0.752 0.538 0.008
Pd 0.946 0.563 0.207
Pd 0.348 0.548 0.611
Fr has 10 to 13 neighbours at 3.24–5.20 Å (uncounted ones from 4.01); Pd has 9 or 10 neighbours at 2.61–4.01 Å (uncounted ones from 4.06).
Volume 41.25 Å³/atom. Energy +6.2 meV/atom.

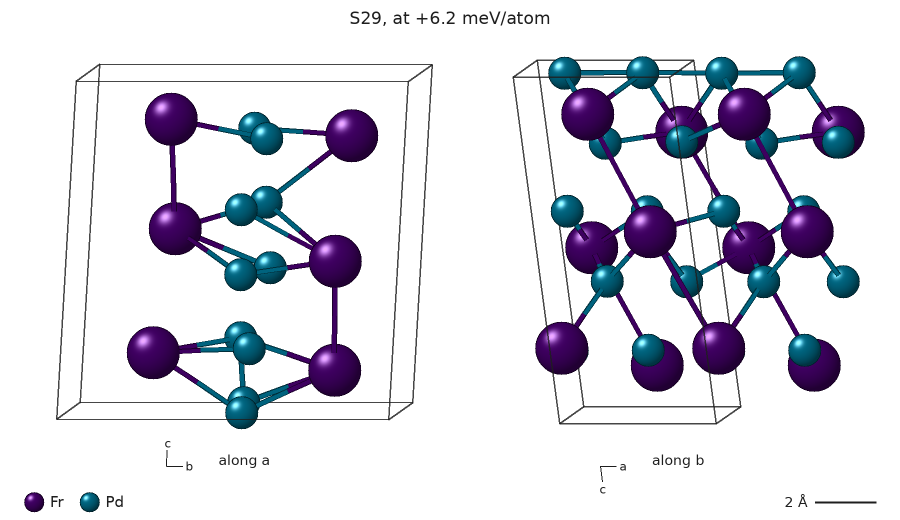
S29, at +6.2 meV/atom, seen along a (left) and along b (right), with its conventional cell outlined.

S30, with 16 atoms in the cell that was calculated:
P1; a 5.189, b 10.926, c 11.524, α 70.2, β 82.5, γ 76.6
Fr 0.145 0.233 0.399
Fr 0.720 0.208 0.076
Fr 0.459 0.220 0.732
Fr 0.386 0.794 0.174
Fr 0.663 0.786 0.514
Fr 0.976 0.774 0.850
Pd 0.925 0.469 0.735
Pd 0.510 0.476 0.333
Pd 0.400 0.529 0.720
Pd 0.977 0.554 0.309
Pd 0.722 0.476 0.530
Pd 0.198 0.533 0.516
Pd 0.616 0.526 0.918
Pd 0.306 0.517 0.119
Pd 0.823 0.481 0.133
Pd 0.148 0.449 0.941
Fr has 12 or 13 neighbours at 3.24–5.19 Å (uncounted ones from 4.01); Pd has 9 or 10 neighbours at 2.60–4.06 Å (uncounted ones from 4.16).
Volume 37.30 Å³/atom. Energy +6.2 meV/atom.

S31, with 16 atoms in the cell that was calculated:
P1; a 5.209, b 10.973, c 11.550, α 105.6, β 97.7, γ 102.3
Fr 0.609 0.771 0.400
Fr 0.017 0.787 0.074
Fr 0.308 0.778 0.735
Fr 0.848 0.220 0.187
Fr 0.557 0.216 0.521
Fr 0.262 0.231 0.860
Pd 0.595 0.527 0.742
Pd 0.007 0.531 0.345
Pd 0.065 0.471 0.728
Pd 0.468 0.455 0.321
Pd 0.795 0.526 0.540
Pd 0.264 0.470 0.525
Pd 0.857 0.475 0.927
Pd 0.179 0.496 0.133
Pd 0.688 0.517 0.140
Pd 0.393 0.549 0.948
Fr has 9 to 11 neighbours at 3.23–4.99 Å (uncounted ones from 4.00); Pd has 9 to 11 neighbours at 2.60–4.12 Å (uncounted ones from 4.01).
Volume 38.03 Å³/atom. Energy +6.3 meV/atom.

S32, with 16 atoms in the cell that was calculated:
P1; a 5.191, b 11.086, c 11.523, α 74.7, β 82.4, γ 82.1
Fr 0.091 0.205 0.450
Fr 0.827 0.215 0.106
Fr 0.525 0.238 0.769
Fr 0.423 0.738 0.256
Fr 0.848 0.772 0.575
Fr 0.122 0.762 0.919
Pd 0.400 0.543 0.697
Pd 0.038 0.503 0.307
Pd 0.917 0.473 0.715
Pd 0.554 0.433 0.325
Pd 0.233 0.468 0.518
Pd 0.722 0.504 0.505
Pd 0.129 0.467 0.913
Pd 0.822 0.512 0.108
Pd 0.336 0.453 0.118
Pd 0.616 0.522 0.903
Fr has 11 to 13 neighbours at 3.26–5.19 Å (uncounted ones from 3.99); Pd has 9 or 10 neighbours at 2.60–4.04 Å.
Volume 39.40 Å³/atom. Energy +6.3 meV/atom.

S33, with 16 atoms in the cell that was calculated:
P1; a 5.186, b 11.543, c 12.102, α 74.8, β 87.0, γ 82.5
Fr 0.013 0.560 0.756
Fr 0.282 0.904 0.746
Fr 0.576 0.237 0.734
Fr 0.865 0.086 0.251
Fr 0.576 0.748 0.270
Fr 0.145 0.424 0.248
Pd 0.639 0.303 0.457
Pd 0.013 0.695 0.484
Pd 0.135 0.284 0.521
Pd 0.508 0.677 0.548
Pd 0.823 0.483 0.520
Pd 0.326 0.496 0.488
Pd 0.924 0.087 0.521
Pd 0.225 0.894 0.477
Pd 0.722 0.883 0.529
Pd 0.426 0.098 0.473
Fr has 10 to 12 neighbours at 3.25–5.19 Å (uncounted ones from 4.00); Pd has 9 or 10 neighbours at 2.60–4.10 Å (uncounted ones from 4.00).
Volume 43.32 Å³/atom. Energy +6.5 meV/atom.

S34, with 16 atoms in the cell that was calculated:
P1; a 5.187, b 11.160, c 11.528, α 75.8, β 82.5, γ 84.2
Fr 0.001 0.227 0.429
Fr 0.736 0.239 0.085
Fr 0.446 0.259 0.750
Fr 0.082 0.774 0.917
Fr 0.379 0.754 0.253
Fr 0.817 0.785 0.575
Pd 0.338 0.558 0.693
Pd 0.972 0.523 0.301
Pd 0.850 0.488 0.710
Pd 0.484 0.453 0.318
Pd 0.165 0.483 0.513
Pd 0.656 0.526 0.499
Pd 0.064 0.483 0.908
Pd 0.758 0.529 0.103
Pd 0.268 0.473 0.113
Pd 0.554 0.537 0.898
Fr has 10 to 13 neighbours at 3.25–5.19 Å (uncounted ones from 4.02); Pd has 9 or 10 neighbours at 2.62–4.07 Å (uncounted ones from 4.03).
Volume 39.98 Å³/atom. Energy +6.6 meV/atom.

S35, with 16 atoms in the cell that was calculated:
P1; a 4.553, b 10.628, c 13.126, α 80.4, β 90.0, γ 82.0
Fr 0.227 0.778 0.893
Fr 0.724 0.769 0.561
Fr 0.731 0.776 0.219
Fr 0.404 0.228 0.414
Fr 0.904 0.220 0.081
Fr 0.401 0.222 0.755
Pd 0.802 0.535 0.033
Pd 0.300 0.540 0.331
Pd 0.301 0.535 0.733
Pd 0.314 0.499 0.137
Pd 0.325 0.462 0.942
Pd 0.826 0.458 0.644
Pd 0.813 0.500 0.837
Pd 0.817 0.488 0.439
Pd 0.310 0.507 0.536
Pd 0.826 0.463 0.242
Fr has 11 to 14 neighbours at 3.26–4.95 Å (uncounted ones from 4.00); Pd has 9 to 12 neighbours at 2.63–4.22 Å.
Volume 38.75 Å³/atom. Energy +6.7 meV/atom.

S36, with 16 atoms in the cell that was calculated:
P1; a 4.556, b 10.483, c 13.126, α 95.0, β 90.0, γ 90.1
Fr 0.771 0.234 0.915
Fr 0.270 0.248 0.589
Fr 0.268 0.231 0.240
Fr 0.768 0.777 0.395
Fr 0.267 0.790 0.067
Fr 0.768 0.794 0.739
Pd 0.267 0.476 0.039
Pd 0.767 0.469 0.338
Pd 0.767 0.483 0.741
Pd 0.267 0.544 0.244
Pd 0.767 0.550 0.945
Pd 0.267 0.557 0.646
Pd 0.267 0.516 0.842
Pd 0.267 0.520 0.443
Pd 0.767 0.507 0.542
Pd 0.767 0.509 0.142
Fr has 11 or 14 neighbours at 3.25–4.98 Å (uncounted ones from 4.00); Pd has 9 to 12 neighbours at 2.63–4.16 Å.
Volume 39.03 Å³/atom. Energy +6.7 meV/atom.

S37, with 16 atoms in the cell that was calculated:
P1; a 4.552, b 10.823, c 13.130, α 77.7, β 90.0, γ 82.1
Fr 0.337 0.224 0.606
Fr 0.838 0.231 0.938
Fr 0.836 0.225 0.279
Fr 0.162 0.768 0.062
Fr 0.666 0.777 0.393
Fr 0.168 0.775 0.720
Pd 0.761 0.464 0.456
Pd 0.262 0.460 0.158
Pd 0.261 0.464 0.756
Pd 0.737 0.536 0.244
Pd 0.238 0.536 0.544
Pd 0.736 0.540 0.842
Pd 0.750 0.500 0.650
Pd 0.746 0.508 0.049
Pd 0.253 0.489 0.952
Pd 0.249 0.501 0.350
Fr has 11 to 14 neighbours at 3.26–4.95 Å (uncounted ones from 3.99); Pd has 9 to 12 neighbours at 2.63–4.23 Å.
Volume 39.12 Å³/atom. Energy +6.8 meV/atom.

S38, with 16 atoms in the cell that was calculated:
P1; a 5.205, b 10.837, c 11.541, α 67.5, β 82.3, γ 78.5
Fr 0.953 0.222 0.278
Fr 0.661 0.208 0.953
Fr 0.391 0.201 0.617
Fr 0.304 0.791 0.118
Fr 0.728 0.774 0.452
Fr 0.012 0.787 0.781
Pd 0.805 0.447 0.599
Pd 0.899 0.550 0.163
Pd 0.283 0.524 0.573
Pd 0.423 0.465 0.191
Pd 0.106 0.480 0.385
Pd 0.598 0.510 0.377
Pd 0.496 0.526 0.769
Pd 0.210 0.473 0.992
Pd 0.694 0.527 0.972
Pd 0.013 0.464 0.792
Fr has 10 to 12 neighbours at 3.25–5.06 Å (uncounted ones from 4.06); Pd has 9 or 10 neighbours at 2.61–4.06 Å (uncounted ones from 4.14).
Volume 36.76 Å³/atom. Energy +6.9 meV/atom.

S39, with 16 atoms in the cell that was calculated:
P1; a 5.199, b 11.516, c 11.677, α 68.6, β 89.9, γ 82.4
Fr 0.063 0.640 0.253
Fr 0.397 0.167 0.764
Fr 0.699 0.488 0.790
Fr 0.367 0.959 0.280
Fr 0.974 0.827 0.800
Fr 0.799 0.298 0.244
Pd 0.729 0.675 0.502
Pd 0.310 0.285 0.466
Pd 0.941 0.869 0.508
Pd 0.627 0.068 0.506
Pd 0.033 0.454 0.543
Pd 0.525 0.478 0.488
Pd 0.133 0.061 0.538
Pd 0.451 0.844 0.579
Pd 0.236 0.651 0.555
Pd 0.820 0.260 0.537
Fr has 12 or 13 neighbours at 3.24–5.20 Å (uncounted ones from 4.05); Pd has 9 or 10 neighbours at 2.60–4.06 Å.
Volume 40.29 Å³/atom. Energy +7.0 meV/atom.

S40, with 16 atoms in the cell that was calculated:
P1; a 5.207, b 11.173, c 11.580, α 89.9, β 82.0, γ 88.5
Fr 0.940 0.268 0.180
Fr 0.691 0.787 0.486
Fr 0.386 0.778 0.150
Fr 0.576 0.261 0.859
Fr 0.996 0.772 0.822
Fr 0.258 0.272 0.518
Pd 0.445 0.494 0.224
Pd 0.847 0.505 0.623
Pd 0.251 0.507 0.022
Pd 0.056 0.481 0.822
Pd 0.652 0.502 0.422
Pd 0.149 0.555 0.422
Pd 0.549 0.550 0.823
Pd 0.752 0.525 0.022
Pd 0.942 0.557 0.223
Pd 0.344 0.550 0.625
Fr has 8 to 10 neighbours at 3.26–4.94 Å (uncounted ones from 4.00); Pd has 9 or 10 neighbours at 2.60–4.09 Å (uncounted ones from 4.05).
Volume 41.68 Å³/atom. Energy +7.0 meV/atom.

S41, with 16 atoms in the cell that was calculated:
P1; a 5.185, b 11.451, c 11.541, α 71.3, β 82.6, γ 83.3
Fr 0.002 0.225 0.436
Fr 0.714 0.241 0.093
Fr 0.434 0.254 0.757
Fr 0.087 0.769 0.928
Fr 0.375 0.753 0.265
Fr 0.799 0.781 0.583
Pd 0.330 0.553 0.696
Pd 0.961 0.525 0.305
Pd 0.843 0.482 0.719
Pd 0.473 0.453 0.327
Pd 0.155 0.482 0.520
Pd 0.649 0.519 0.505
Pd 0.055 0.483 0.915
Pd 0.745 0.527 0.107
Pd 0.255 0.473 0.121
Pd 0.545 0.534 0.902
Fr has 10 or 12 neighbours at 3.25–5.19 Å (uncounted ones from 4.00); Pd has 9 or 10 neighbours at 2.62–4.03 Å.
Volume 40.10 Å³/atom. Energy +7.1 meV/atom.

S42, with 32 atoms in the cell that was calculated:
P1; a 5.208, b 10.278, c 22.994, α 90.8, β 95.1, γ 95.2
Fr 0.848 0.429 0.851
Fr 0.865 0.437 0.513
Fr 0.348 0.434 0.682
Fr 0.471 0.986 0.872
Fr 0.986 0.991 0.706
Fr 0.504 0.990 0.537
Fr 0.305 0.441 0.353
Fr 0.339 0.422 0.014
Fr 0.837 0.430 0.183
Fr 0.936 0.996 0.369
Fr 0.472 0.989 0.203
Fr 0.971 0.977 0.037
Pd 0.727 0.691 0.635
Pd 0.327 0.676 0.835
Pd 0.235 0.738 0.635
Pd 0.841 0.744 0.836
Pd 0.021 0.681 0.736
Pd 0.532 0.740 0.736
Pd 0.934 0.752 0.536
Pd 0.626 0.680 0.935
Pd 0.132 0.722 0.936
Pd 0.416 0.672 0.535
Pd 0.234 0.685 0.135
Pd 0.842 0.681 0.335
Pd 0.742 0.731 0.135
Pd 0.357 0.755 0.336
Pd 0.530 0.680 0.237
Pd 0.041 0.739 0.236
Pd 0.440 0.737 0.036
Pd 0.140 0.724 0.436
Pd 0.636 0.707 0.436
Pd 0.923 0.659 0.035
Fr has 9 to 11 neighbours at 3.25–4.98 Å (uncounted ones from 4.01); Pd has 8 to 10 neighbours at 2.60–4.05 Å (uncounted ones from 4.03).
Volume 38.15 Å³/atom. Energy +7.1 meV/atom.

S43, with 16 atoms in the cell that was calculated:
P1; a 5.216, b 10.814, c 11.561, α 103.7, β 98.1, γ 93.6
Fr 0.282 0.267 0.051
Fr 0.384 0.726 0.237
Fr 0.072 0.729 0.579
Fr 0.661 0.272 0.725
Fr 0.698 0.727 0.899
Fr 0.963 0.274 0.391
Pd 0.239 0.956 0.992
Pd 0.629 0.965 0.593
Pd 0.035 0.977 0.195
Pd 0.143 0.037 0.610
Pd 0.944 0.004 0.804
Pd 0.840 0.971 0.397
Pd 0.351 0.027 0.409
Pd 0.440 0.990 0.801
Pd 0.545 0.024 0.206
Pd 0.754 0.036 0.011
Fr has 9 to 11 neighbours at 3.25–4.94 Å (uncounted ones from 4.02); Pd has 9 or 10 neighbours at 2.61–4.11 Å (uncounted ones from 4.07).
Volume 39.00 Å³/atom. Energy +7.2 meV/atom.

S86, with 16 atoms in the cell that was calculated:
P1; a 5.197, b 11.586, c 12.345, α 108.8, β 99.6, γ 98.1
Fr 0.873 0.684 0.276
Fr 0.981 0.539 0.776
Fr 0.280 0.204 0.777
Fr 0.219 0.349 0.272
Fr 0.624 0.869 0.773
Fr 0.523 0.014 0.273
Pd 0.092 0.167 0.496
Pd 0.696 0.573 0.509
Pd 0.294 0.970 0.509
Pd 0.485 0.763 0.487
Pd 0.884 0.366 0.495
Pd 0.414 0.388 0.554
Pd 0.022 0.791 0.562
Pd 0.811 0.983 0.543
Pd 0.621 0.189 0.553
Pd 0.213 0.585 0.541
Fr has 11 neighbours at 3.25–5.20 Å (uncounted ones from 4.01); Pd has 9 or 10 neighbours at 2.62–4.04 Å (uncounted ones from 4.05).
Volume 42.40 Å³/atom. Energy +9.4 meV/atom.

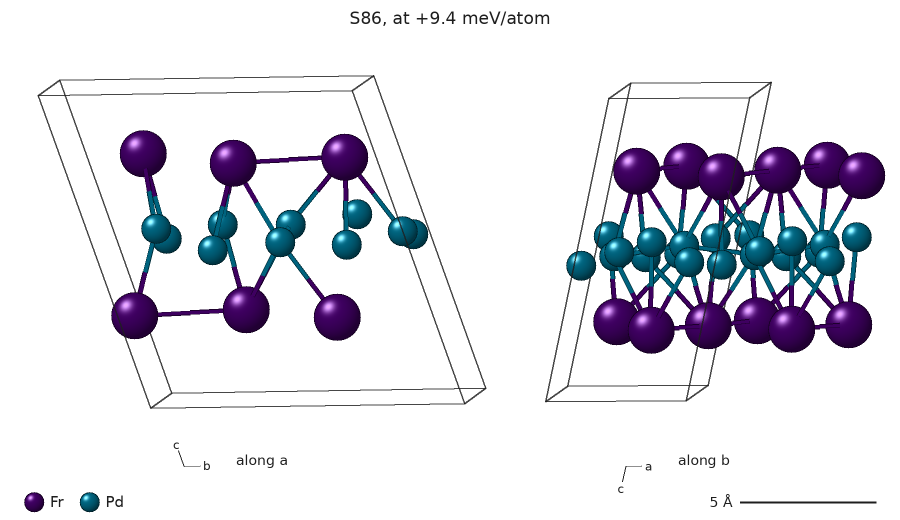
S86, at +9.4 meV/atom, seen along a (left) and along b (right), with its conventional cell outlined.

S116, with 16 atoms in the cell that was calculated:
P1; a 4.548, b 13.137, c 13.155, α 66.0, β 89.9, γ 81.7
Fr 0.227 0.777 0.838
Fr 0.696 0.767 0.510
Fr 0.712 0.770 0.174
Fr 0.390 0.287 0.487
Fr 0.873 0.288 0.156
Fr 0.373 0.288 0.828
Pd 0.780 0.564 0.032
Pd 0.283 0.557 0.334
Pd 0.279 0.563 0.733
Pd 0.806 0.497 0.258
Pd 0.303 0.502 0.957
Pd 0.804 0.498 0.661
Pd 0.791 0.532 0.845
Pd 0.799 0.515 0.452
Pd 0.288 0.539 0.542
Pd 0.292 0.531 0.145
Fr has 11 or 12 neighbours at 3.24–5.00 Å (uncounted ones from 4.00); Pd has 9 to 12 neighbours at 2.63–4.31 Å.
Volume 44.33 Å³/atom. Energy +10.1 meV/atom.

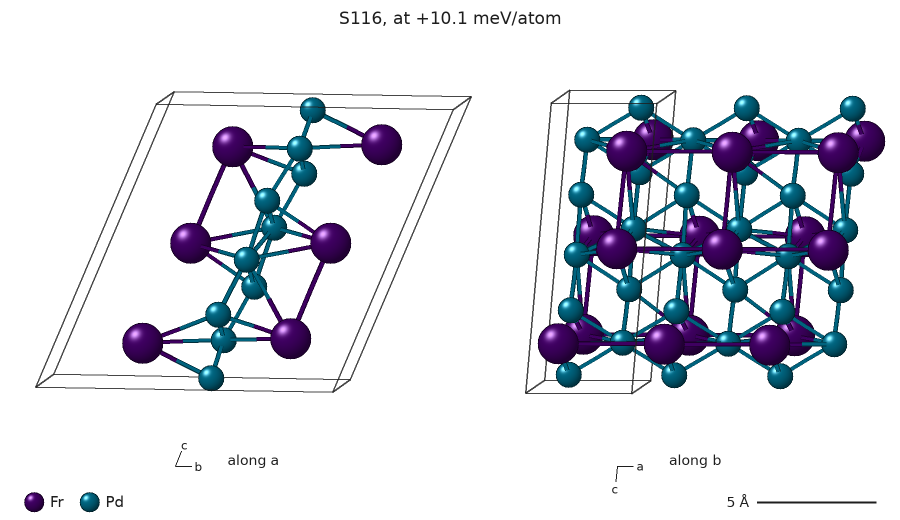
S116, at +10.1 meV/atom, seen along a (left) and along b (right), with its conventional cell outlined.

